# The electronic structure of GdHoScSnBr11, state by state (part 2 of 2)

The nominal charges in GdHoScSnBr11 are Gd +3, Ho +3, Sc +3, Sn +2 and Br -1. A search with a learned interatomic potential found its low states, of which a few were chosen to stand for the rest. The states were relaxed in DFT (VASP 6.6.1, r²SCAN+rVV10, PAW, a cutoff of 600 eV, no spin-orbit coupling and no U), keeping their symmetry. They were picked by the potential's energies, as the lowest states of the close polymorphs and of some unlike ones, with samples of the orderings, so some low states are left out. The relaxations used a coarser k-mesh than the final energies and bands. Spins started parallel, so other magnetic orders weren't tried here. The 4f electrons of Ho were held in the core. A structure is given by its space group, its conventional cell in Å and degrees, and one atom of each site, with its Wyckoff position and fractional coordinates. Wave vectors and meshes refer to the primitive cell that was calculated, which isn't always the one printed. An atom's neighbours are those within 1.2 times the distance of its nearest, with each distance scaled by the two atoms' covalent radii, and any within the sum of those radii.

S1070, an ordered state of polymorph S474, has 60 atoms in the cell that was calculated.
The relaxation didn't finish. Its last structure:
P1; a 7.953, b 8.699, c 28.005, α 94.6, β 90.4, γ 102.3
Gd 0.517 0.128 0.916
Gd 0.273 0.130 0.667
Gd 0.025 0.132 0.419
Gd 0.642 0.604 0.132
Ho 0.385 0.602 0.880
Ho 0.890 0.606 0.383
Ho 0.770 0.128 0.169
Ho 0.131 0.534 0.125
Sc 0.876 0.534 0.874
Sc 0.138 0.605 0.631
Sc 0.632 0.539 0.626
Sc 0.382 0.539 0.378
Sn 0.955 0.940 0.991
Sn 0.712 0.937 0.740
Sn 0.477 0.948 0.496
Sn 0.209 0.946 0.243
Br 0.264 0.155 0.988
Br 0.800 0.186 0.987
Br 0.491 0.831 0.958
Br 0.424 0.895 0.838
Br 0.936 0.858 0.893
Br 0.627 0.486 0.941
Br 0.104 0.535 0.942
Br 0.642 0.574 0.812
Br 0.110 0.558 0.810
Br 0.802 0.227 0.855
Br 0.303 0.268 0.859
Br 0.023 0.152 0.739
Br 0.558 0.185 0.736
Br 0.252 0.826 0.705
Br 0.169 0.894 0.590
Br 0.698 0.863 0.642
Br 0.383 0.488 0.692
Br 0.870 0.542 0.691
Br 0.388 0.582 0.567
Br 0.872 0.561 0.563
Br 0.558 0.231 0.605
Br 0.062 0.281 0.611
Br 0.778 0.169 0.490
Br 0.309 0.185 0.489
Br 0.989 0.835 0.461
Br 0.930 0.900 0.341
Br 0.445 0.862 0.398
Br 0.133 0.490 0.445
Br 0.609 0.534 0.445
Br 0.150 0.582 0.316
Br 0.616 0.564 0.314
Br 0.309 0.232 0.357
Br 0.811 0.272 0.362
Br 0.525 0.156 0.240
Br 0.058 0.193 0.238
Br 0.760 0.840 0.210
Br 0.667 0.902 0.092
Br 0.196 0.868 0.145
Br 0.875 0.482 0.196
Br 0.367 0.543 0.198
Br 0.889 0.579 0.060
Br 0.374 0.552 0.058
Br 0.045 0.213 0.106
Br 0.557 0.265 0.113
Gd has 7 Br at 2.83–3.08 Å; Ho has 6 or 7 Br at 2.69–3.04 Å; Sc has 6 or 7 Br at 2.58–2.97 Å; Sn has 3 Br at 2.69–2.78 Å.
By those neighbours, no two Gd share an anion; the Ho polyhedra share edges with one another and form isolated groups; the Sc polyhedra share edges with one another and form isolated groups and chains; no two Sn share an anion. All the bonds between cations and anions together form sheets.
Volume 31.44 Å³/atom. Energy +20.7 meV/atom above DFT's lowest, where the learned potential had +19.2 above its own lowest of these.
On the final k-mesh, 2×2×1, the largest force is 0.063 eV/Å.
The gap is 2.61 eV, and the smallest direct one 2.63 eV.
The valence top lies at k = (0.000, 0.000, 0.000) in the calculated cell's axes in the up spin, and is, by the weights at the k-mesh's own edge, 80% Br p, 12% Sn s and 7% Sn p. Its inverse masses along x, y and z are 0.39, 0.88 and 0.33 per electron mass.
The conduction bottom lies at k = (0.000, 0.500, 0.000) in the calculated cell's axes in the down spin, and is, by the weights at the k-mesh's own edge, 80% Sc d, 11% Gd f, 5% Br p and 3% Br d. Its inverse masses along x, y and z are 0.93, 0.02 and 0.00 per electron mass.
The net moment's size is 28.00 μB for the 60 atoms, with Gd 6.44 in the atoms' spheres.
The relaxation and the bands in r²SCAN+rVV10 took 22417 s on 60 CPU cores (AMD EPYC).

S347, an ordered state, has 60 atoms in the cell that was calculated.
Its relaxation, from the learned potential's structure, with the volume in Å³/atom, the pressure in GPa, the largest force in eV/Å and the energy in meV/atom above the last step's:
29.682 +0.59 0.123 +0.62
30.152 +0.32 0.133 +0.31
30.538 -0.23 0.306 +0.23
30.195 -0.22 0.142 -0.08
29.836 +0.14 0.190 -0.13
29.939 +0.23 0.125 -0.07
30.192 +0.08 0.174 0.00
The relaxation didn't finish. Its last structure:
P1; a 7.971, b 12.677, c 17.998, α 82.6, β 83.1, γ 90.0
Gd 0.953 0.104 0.230
Gd 0.701 0.604 0.227
Gd 0.518 0.638 0.972
Gd 0.455 0.105 0.228
Ho 0.020 0.639 0.975
Ho 0.772 0.141 0.981
Ho 0.594 0.199 0.732
Ho 0.199 0.609 0.228
Sc 0.091 0.205 0.740
Sc 0.819 0.703 0.742
Sc 0.643 0.036 0.464
Sc 0.378 0.536 0.457
Sn 0.137 0.038 0.477
Sn 0.889 0.554 0.476
Sn 0.272 0.130 0.980
Sn 0.335 0.690 0.722
Br 0.889 0.173 0.398
Br 0.068 0.836 0.690
Br 0.984 0.233 0.073
Br 0.182 0.973 0.323
Br 0.160 0.139 0.614
Br 0.803 0.771 0.882
Br 0.229 0.008 0.136
Br 0.857 0.887 0.499
Br 0.009 0.982 0.969
Br 0.202 0.261 0.235
Br 0.840 0.063 0.785
Br 0.628 0.675 0.396
Br 0.863 0.341 0.689
Br 0.748 0.731 0.067
Br 0.923 0.480 0.322
Br 0.739 0.621 0.628
Br 0.577 0.266 0.875
Br 0.983 0.513 0.136
Br 0.605 0.406 0.505
Br 0.776 0.482 0.976
Br 0.949 0.763 0.230
Br 0.574 0.567 0.818
Br 0.428 0.173 0.404
Br 0.597 0.852 0.715
Br 0.509 0.235 0.072
Br 0.674 0.969 0.324
Br 0.646 0.122 0.592
Br 0.279 0.764 0.877
Br 0.729 0.007 0.137
Br 0.405 0.896 0.512
Br 0.542 0.981 0.967
Br 0.701 0.262 0.235
Br 0.318 0.067 0.794
Br 0.177 0.677 0.383
Br 0.345 0.349 0.706
Br 0.239 0.734 0.065
Br 0.424 0.470 0.316
Br 0.140 0.389 0.485
Br 0.028 0.269 0.878
Br 0.468 0.514 0.133
Br 0.252 0.615 0.574
Br 0.261 0.481 0.969
Br 0.452 0.764 0.223
Br 0.038 0.564 0.796
Gd has 8 Br at 2.82–3.37 Å; Ho has 6 to 8 Br at 2.77–3.13 Å; Sc has 6 Br at 2.53–2.76 Å; Sn has 6 or 7 Br at 2.86–3.25 Å.
By those neighbours, the Gd polyhedra share edges and faces with one another and form isolated groups and chains; the Ho polyhedra share corners and edges with one another and form isolated groups; no two Sc share an anion; no two Sn share an anion. All the bonds between cations and anions together form sheets.

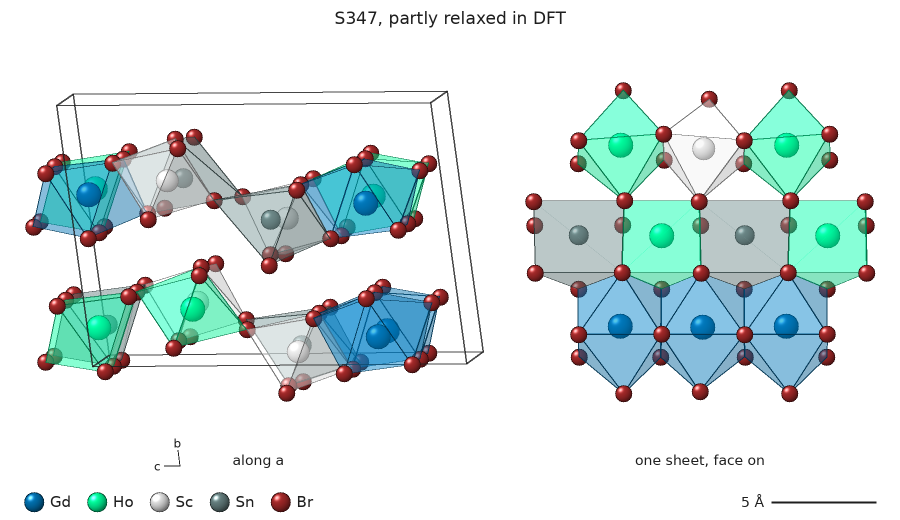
S347, partly relaxed in DFT, seen along a (left) and as part of one sheet, face on (right), with its conventional cell outlined. Polyhedra are drawn round Gd, Ho, Sc and Sn.

S354, an ordered state, has 30 atoms in the cell that was calculated.
Its relaxation, from the learned potential's structure, with the volume in Å³/atom, the pressure in GPa, the largest force in eV/Å and the energy in meV/atom above the last step's:
29.551 +0.61 0.118 +0.67
30.146 +0.24 0.129 +0.49
30.100 -0.10 0.172 -0.16
29.882 -0.09 0.066 -0.03
29.904 +0.02 0.162 +0.02
29.996 +0.08 0.117 0.00
The relaxation didn't finish. Its last structure:
P1; a 6.727, b 7.933, c 18.014, α 83.0, β 80.4, γ 72.9
Gd 0.115 0.140 0.362
Gd 0.196 0.939 0.104
Ho 0.190 0.443 0.104
Ho 0.117 0.639 0.360
Sc 0.976 0.871 0.591
Sc 0.336 0.224 0.876
Sn 0.326 0.718 0.853
Sn 0.992 0.344 0.614
Br 0.452 0.651 0.009
Br 0.608 0.932 0.831
Br 0.844 0.923 0.450
Br 0.672 0.163 0.617
Br 0.882 0.768 0.102
Br 0.934 0.466 0.268
Br 0.067 0.037 0.938
Br 0.248 0.048 0.516
Br 0.130 0.905 0.707
Br 0.374 0.614 0.196
Br 0.426 0.805 0.358
Br 0.469 0.149 0.016
Br 0.636 0.383 0.842
Br 0.862 0.439 0.457
Br 0.712 0.685 0.644
Br 0.882 0.269 0.108
Br 0.939 0.955 0.266
Br 0.063 0.500 0.948
Br 0.249 0.581 0.535
Br 0.185 0.375 0.757
Br 0.369 0.127 0.200
Br 0.427 0.318 0.364
Gd has 8 Br at 2.83–3.20 Å; Ho has 7 or 8 Br at 2.77–3.17 Å; Sc has 6 Br at 2.53–2.77 Å; Sn has 6 Br at 2.85–3.17 Å.
By those neighbours, the Gd polyhedra share edges with one another and form isolated groups; the Ho polyhedra share edges with one another and form isolated groups; no two Sc share an anion; no two Sn share an anion. All the bonds between cations and anions together form sheets.

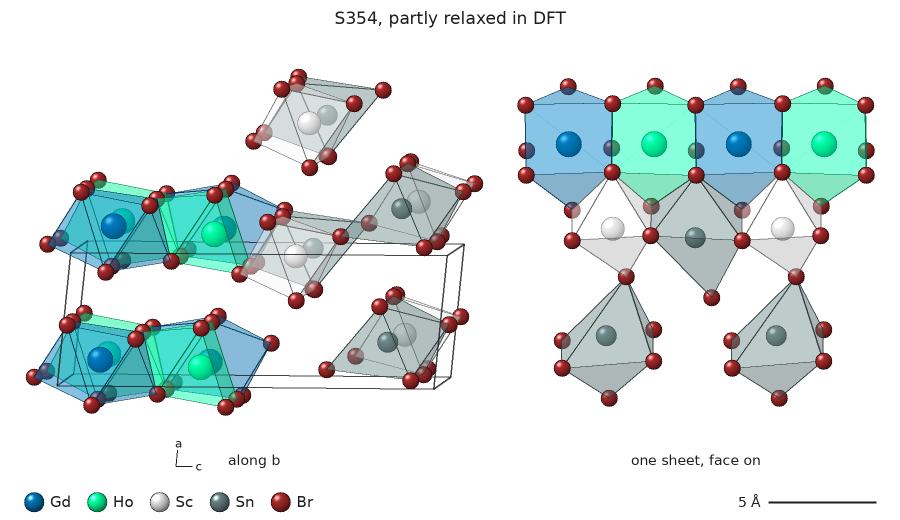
S354, partly relaxed in DFT, seen along b (left) and as part of one sheet, face on (right), with its conventional cell outlined. Polyhedra are drawn round Gd, Ho, Sc and Sn.

S373, an ordered state, has 30 atoms in the cell that was calculated.
The relaxation didn't finish. Its last structure:
P1; a 7.889, b 9.808, c 13.103, α 92.4, β 90.0, γ 113.7
Gd 0.137 0.199 0.754
Gd 0.638 0.700 0.774
Ho 0.637 0.199 0.756
Ho 0.138 0.700 0.778
Sc 0.418 0.260 0.220
Sc 0.918 0.261 0.220
Sn 0.394 0.713 0.303
Sn 0.895 0.717 0.303
Br 0.388 0.191 0.601
Br 0.625 0.674 0.453
Br 0.389 0.708 0.930
Br 0.287 0.509 0.667
Br 0.470 0.875 0.667
Br 0.485 0.388 0.866
Br 0.303 0.023 0.865
Br 0.131 0.188 0.091
Br 0.556 0.536 0.157
Br 0.208 0.340 0.353
Br 0.784 0.993 0.291
Br 0.875 0.185 0.601
Br 0.123 0.673 0.451
Br 0.897 0.714 0.930
Br 0.797 0.509 0.667
Br 0.980 0.876 0.666
Br 0.978 0.387 0.867
Br 0.795 0.022 0.865
Br 0.632 0.188 0.091
Br 0.055 0.537 0.158
Br 0.707 0.340 0.353
Br 0.284 0.992 0.290
Gd has 8 Br at 2.84–3.10 Å; Ho has 8 Br at 2.79–3.09 Å; Sc has 6 Br at 2.62–2.71 Å; Sn has 6 Br at 2.80–3.20 Å.
By those neighbours, the Gd polyhedra share edges with one another and form chains; the Ho polyhedra share edges with one another and form chains; the Sc polyhedra share edges with one another and form chains; the Sn polyhedra share faces with one another and form chains. All the bonds between cations and anions together form sheets.
Volume 30.91 Å³/atom. Energy +12.9 meV/atom above DFT's lowest, where the learned potential had +9.0 above its own lowest of these.
On the final k-mesh, 3×3×2, the largest force is 0.076 eV/Å.
The gap is 2.30 eV, and direct to within 0.005 eV.
The valence top lies at T_2 in the up spin, and is, by the weights at the k-mesh's own edge, 77% Br p and 18% Sn s. Its inverse masses along x, y and z are -0.13, 0.83 and 0.09 per electron mass.
The conduction bottom lies at Γ in the down spin, and is, by the weights at the k-mesh's own edge, 86% Sc d, 4% Br p, 4% Br d and 4% Gd f. Its inverse masses along x, y and z are 1.73, 0.01 and 0.03 per electron mass.
The net moment's size is 14.00 μB for the 30 atoms, with Gd 6.44 in the atoms' spheres.
The relaxation and the bands in r²SCAN+rVV10 took 8441 s on 60 CPU cores (Intel(R) Xeon(R) Processor).

S374, an ordered state, has 30 atoms in the cell that was calculated.
The relaxation didn't finish. Its last structure:
P1; a 7.888, b 8.974, c 13.009, α 87.4, β 90.0, γ 90.0
Gd 0.250 0.701 0.226
Gd 0.998 0.200 0.245
Ho 0.500 0.200 0.245
Ho 0.748 0.702 0.224
Sc 0.247 0.262 0.778
Sc 0.751 0.262 0.778
Sn 0.499 0.700 0.696
Sn 0.999 0.727 0.697
Br 0.253 0.190 0.400
Br 0.244 0.676 0.546
Br 0.502 0.712 0.070
Br 0.503 0.510 0.335
Br 0.503 0.877 0.335
Br 0.252 0.389 0.133
Br 0.253 0.024 0.135
Br 0.499 0.191 0.908
Br 0.246 0.537 0.844
Br 0.499 0.350 0.646
Br 0.254 0.996 0.707
Br 0.745 0.189 0.400
Br 0.754 0.676 0.547
Br 0.996 0.713 0.070
Br 0.995 0.510 0.334
Br 0.995 0.877 0.335
Br 0.746 0.389 0.133
Br 0.745 0.024 0.135
Br 0.999 0.187 0.909
Br 0.753 0.537 0.844
Br 0.999 0.339 0.645
Br 0.745 0.996 0.707
Gd has 8 Br at 2.84–3.10 Å; Ho has 8 Br at 2.79–3.09 Å; Sc has 6 Br at 2.60–2.73 Å; Sn has 6 or 7 Br at 2.80–3.30 Å.
By those neighbours, the Gd polyhedra share edges with one another and form chains; the Ho polyhedra share edges with one another and form chains; the Sc polyhedra share edges with one another and form chains; the Sn polyhedra share faces with one another and form chains. All the bonds between cations and anions together form sheets.
Volume 30.66 Å³/atom. Energy +12.8 meV/atom above DFT's lowest, where the learned potential had +9.0 above its own lowest of these.
On the final k-mesh, 3×3×2, the largest force is 0.021 eV/Å.
The gap is 2.29 eV, and direct to within 0.005 eV.
The valence top lies at T in the up spin, and is, by the weights at the k-mesh's own edge, 77% Br p and 17% Sn s. Its inverse masses along x, y and z are -0.09, 0.82 and 0.13 per electron mass.
The conduction bottom lies at Γ in the up spin, and is, by the weights at the k-mesh's own edge, 89% Sc d, 4% Br p and 4% Br d. Its inverse masses along x, y and z are 1.78, 0.01 and 0.02 per electron mass.
The net moment's size is 14.00 μB for the 30 atoms, with Gd 6.45 in the atoms' spheres.
The relaxation and the bands in r²SCAN+rVV10 took 10582 s on 60 CPU cores (Intel(R) Xeon(R) Processor), not counting earlier runs of it.

S382, an ordered state, has 15 atoms in the cell that was calculated.
Relaxed:
P1; a 6.982, b 7.251, c 10.645, α 95.0, β 100.8, γ 109.1
Gd 0.405 0.437 0.492
Ho 0.338 0.498 0.091
Sc 0.848 0.195 0.621
Sn 0.324 0.940 0.874
Br 0.098 0.306 0.251
Br 0.099 0.550 0.601
Br 0.567 0.250 0.064
Br 0.599 0.757 0.969
Br 0.632 0.836 0.648
Br 0.596 0.169 0.402
Br 0.115 0.752 0.053
Br 0.053 0.223 0.876
Br 0.625 0.365 0.731
Br 0.624 0.666 0.321
Br 0.110 0.062 0.533
Gd has 7 Br at 2.88–2.97 Å; Ho has 6 Br at 2.74–2.84 Å; Sc has 6 Br at 2.59–2.78 Å; Sn has 4 Br at 2.73–3.21 Å.
By those neighbours, no two Gd share an anion; no two Ho share an anion; no two Sc share an anion; no two Sn share an anion. All the bonds between cations and anions together form a three-dimensional network.
Volume 32.92 Å³/atom. Energy +12.8 meV/atom above DFT's lowest, where the learned potential had +9.5 above its own lowest of these.
On the final k-mesh, 4×4×3, the largest force is 0.008 eV/Å.
The gap is 2.61 eV, and the smallest direct one 2.62 eV.
The valence top lies at X in the up spin, and is, by the weights at the k-mesh's own edge, 77% Br p, 14% Sn s and 6% Sn p. Its inverse masses along x, y and z are 0.54, 0.17 and 0.26 per electron mass.
The conduction bottom lies at Y in the down spin, and is, by the weights at the k-mesh's own edge, 99% Gd f. Its inverse masses along x, y and z are 0.03, 0.00 and 0.00 per electron mass.
The net moment's size is 7.00 μB for the 15 atoms, with Gd 6.44 in the atoms' spheres.
The relaxation and the bands in r²SCAN+rVV10 took 4296 s on 16 CPU cores (Intel(R) Xeon(R) Processor).

S400, an ordered state, has 60 atoms in the cell that was calculated.
Its relaxation, from the learned potential's structure, with the volume in Å³/atom, the pressure in GPa, the largest force in eV/Å and the energy in meV/atom above the last step's:
30.977 +0.51 0.140 +0.46
31.600 +0.12 0.241 +0.27
31.624 -0.16 0.092 +0.09
31.173 +0.05 0.149 0.00
31.346 +0.02 0.119 -0.15
31.059 +0.25 0.296 +0.52
31.350 +0.05 0.157 0.00
The relaxation didn't finish. Its last structure:
P1; a 11.207, b 12.190, c 15.842, α 108.9, β 110.6, γ 93.3
Gd 0.285 0.858 0.346
Gd 0.785 0.358 0.224
Gd 0.117 0.165 0.760
Gd 0.285 0.859 0.847
Ho 0.118 0.165 0.260
Ho 0.618 0.665 0.380
Ho 0.617 0.664 0.879
Ho 0.781 0.358 0.725
Sc 0.661 0.639 0.131
Sc 0.161 0.141 0.018
Sc 0.660 0.638 0.630
Sc 0.160 0.142 0.516
Sn 0.724 0.118 0.388
Sn 0.223 0.616 0.033
Sn 0.721 0.116 0.883
Sn 0.220 0.616 0.532
Br 0.844 0.126 0.203
Br 0.345 0.626 0.280
Br 0.610 0.251 0.287
Br 0.110 0.752 0.144
Br 0.353 0.030 0.040
Br 0.853 0.529 0.149
Br 0.025 0.006 0.064
Br 0.524 0.506 0.450
Br 0.553 0.484 0.186
Br 0.052 0.985 0.331
Br 0.835 0.542 0.404
Br 0.335 0.042 0.283
Br 0.059 0.396 0.296
Br 0.559 0.896 0.430
Br 0.273 0.284 0.196
Br 0.772 0.782 0.079
Br 0.769 0.783 0.314
Br 0.271 0.284 0.459
Br 0.461 0.766 0.124
Br 0.962 0.269 0.487
Br 0.127 0.733 0.409
Br 0.628 0.233 0.020
Br 0.838 0.127 0.703
Br 0.344 0.626 0.780
Br 0.608 0.254 0.785
Br 0.109 0.754 0.645
Br 0.351 0.030 0.539
Br 0.851 0.526 0.651
Br 0.020 0.008 0.560
Br 0.523 0.507 0.950
Br 0.552 0.483 0.686
Br 0.051 0.984 0.833
Br 0.833 0.540 0.902
Br 0.337 0.042 0.782
Br 0.052 0.397 0.797
Br 0.559 0.895 0.930
Br 0.271 0.287 0.694
Br 0.772 0.782 0.580
Br 0.768 0.782 0.813
Br 0.271 0.286 0.963
Br 0.460 0.764 0.623
Br 0.961 0.265 0.987
Br 0.128 0.733 0.910
Br 0.629 0.234 0.523
Gd has 7 Br at 2.83–3.08 Å; Ho has 7 Br at 2.79–3.05 Å; Sc has 6 Br at 2.58–2.78 Å; Sn has 3 Br at 2.72–2.76 Å.
By those neighbours, the Gd polyhedra share edges with one another and form isolated groups; the Ho polyhedra share edges with one another and form isolated groups; no two Sc share an anion; no two Sn share an anion. All the bonds between cations and anions together form sheets.

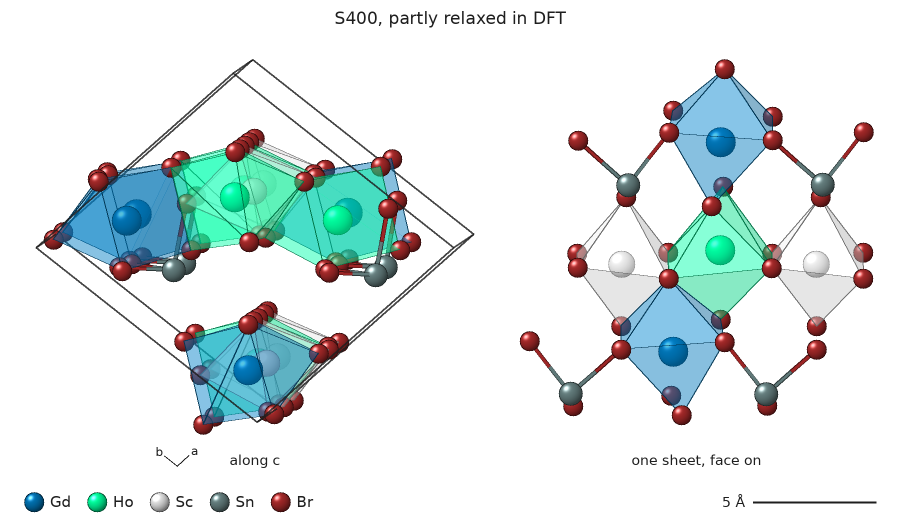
S400, partly relaxed in DFT, seen along c (left) and as one sheet, face on (right), with its conventional cell outlined. Polyhedra are drawn round Gd, Ho and Sc.

Volume 31.35 Å³/atom. Energy +12.1 meV/atom above DFT's lowest, where the learned potential had +10.1 above its own lowest of these.
On the final k-mesh, 2×1×1, the largest force is 0.083 eV/Å.
The gap is 2.69 eV, and the smallest direct one 2.70 eV.
The valence top lies at k = (0.500, 0.000, 0.000) in the calculated cell's axes in the up spin, and is, by the weights at the k-mesh's own edge, 78% Br p, 12% Sn s and 7% Sn p. Its inverse masses along x, y and z are 0.32, -2.11 and 0.07 per electron mass.
The conduction bottom lies at k = (0.500, 0.000, 0.000) in the calculated cell's axes in the down spin, and is, by the weights at the k-mesh's own edge, 94% Gd f and 5% Sc d. Its inverse masses along x, y and z are 0.02, 0.02 and 0.13 per electron mass.
The net moment's size is 28.00 μB for the 60 atoms, with Gd 6.44 in the atoms' spheres.
The relaxation and the bands in r²SCAN+rVV10 took 19867 s on 60 CPU cores (Intel(R) Xeon(R) Processor).
The density of states per eV and atom, smeared by 0.1 eV, against the energy in eV from the valence top. An orbital's share counts only what lies in the atoms' spheres. Energies with no states are left out. Columns: total, Sc d, Br p, Sn s, Sn p, Gd d, Gd f, Ho d, up, down.
-6.0: 0.11 0.00 0.02 0.03 0.00 0.00 0.00 0.00 0.06 0.05
-5.8: 0.51 0.00 0.08 0.15 0.00 0.00 0.00 0.00 0.26 0.26
-5.6: 0.04 0.00 0.01 0.01 0.00 0.00 0.00 0.00 0.02 0.02
-4.6: 0.06 0.00 0.00 0.00 0.00 0.00 0.06 0.00 0.06 0.00
-4.4: 0.98 0.00 0.01 0.00 0.00 0.00 0.94 0.00 0.98 0.00
-4.2: 1.24 0.00 0.01 0.00 0.00 0.00 1.20 0.00 1.24 0.00
-4.0: 0.05 0.00 0.00 0.00 0.00 0.00 0.05 0.00 0.05 0.00
-3.8: 0.09 0.00 0.04 0.00 0.00 0.00 0.00 0.00 0.05 0.05
-3.6: 0.51 0.00 0.22 0.00 0.00 0.00 0.00 0.01 0.26 0.25
-3.4: 0.65 0.00 0.29 0.00 0.01 0.00 0.00 0.01 0.34 0.31
-3.2: 0.79 0.00 0.36 0.00 0.01 0.00 0.00 0.01 0.40 0.39
-3.0: 1.05 0.01 0.49 0.00 0.01 0.01 0.00 0.02 0.52 0.53
-2.8: 1.28 0.01 0.60 0.00 0.02 0.01 0.00 0.02 0.64 0.64
-2.6: 1.28 0.01 0.62 0.00 0.01 0.01 0.00 0.03 0.64 0.64
-2.4: 1.34 0.02 0.66 0.00 0.01 0.01 0.00 0.03 0.68 0.67
-2.2: 1.31 0.03 0.66 0.00 0.01 0.01 0.00 0.03 0.65 0.66
-2.0: 1.46 0.03 0.75 0.00 0.02 0.01 0.00 0.02 0.72 0.74
-1.8: 1.19 0.02 0.63 0.00 0.01 0.01 0.00 0.02 0.59 0.60
-1.6: 1.30 0.01 0.71 0.00 0.01 0.01 0.00 0.02 0.64 0.66
-1.4: 1.35 0.01 0.76 0.00 0.01 0.01 0.00 0.02 0.66 0.68
-1.2: 1.38 0.01 0.80 0.00 0.01 0.01 0.00 0.02 0.69 0.69
-1.0: 1.37 0.01 0.81 0.00 0.00 0.01 0.00 0.02 0.68 0.69
-0.8: 1.39 0.01 0.83 0.01 0.01 0.01 0.00 0.02 0.69 0.69
-0.6: 1.14 0.00 0.70 0.01 0.00 0.00 0.00 0.01 0.56 0.58
-0.4: 1.36 0.00 0.85 0.01 0.01 0.00 0.00 0.01 0.67 0.68
-0.2: 1.17 0.00 0.72 0.02 0.01 0.00 0.00 0.00 0.59 0.58
0.0: 0.57 0.00 0.31 0.03 0.02 0.00 0.00 0.00 0.29 0.27
0.2: 0.03 0.00 0.02 0.00 0.00 0.00 0.00 0.00 0.02 0.01
2.6: 0.20 0.00 0.00 0.00 0.00 0.00 0.19 0.00 0.00 0.20
2.8: 1.32 0.01 0.01 0.00 0.00 0.00 1.24 0.00 0.00 1.32
3.0: 0.88 0.06 0.01 0.00 0.00 0.00 0.73 0.01 0.07 0.81
3.2: 0.52 0.27 0.03 0.00 0.00 0.01 0.02 0.02 0.27 0.24
3.4: 1.10 0.65 0.06 0.00 0.02 0.01 0.02 0.01 0.54 0.56
3.6: 0.29 0.17 0.02 0.00 0.00 0.00 0.00 0.00 0.12 0.16
3.8: 0.11 0.01 0.01 0.00 0.02 0.02 0.00 0.00 0.10 0.01
4.0: 0.47 0.03 0.03 0.00 0.08 0.05 0.00 0.04 0.33 0.14
4.2: 0.88 0.10 0.07 0.00 0.15 0.07 0.00 0.08 0.45 0.43
4.4: 0.92 0.17 0.08 0.00 0.11 0.06 0.00 0.12 0.47 0.46
4.6: 0.81 0.17 0.07 0.00 0.07 0.05 0.00 0.15 0.43 0.38
4.8: 0.97 0.25 0.09 0.00 0.05 0.05 0.00 0.20 0.52 0.45
5.0: 0.73 0.13 0.08 0.00 0.05 0.05 0.00 0.17 0.40 0.33
5.2: 0.71 0.07 0.08 0.00 0.05 0.11 0.00 0.10 0.39 0.32
5.4: 0.68 0.03 0.07 0.00 0.03 0.13 0.00 0.12 0.33 0.35
5.6: 0.60 0.01 0.06 0.00 0.02 0.09 0.00 0.19 0.26 0.34
5.8: 0.61 0.01 0.06 0.00 0.01 0.10 0.00 0.19 0.32 0.30
6.0: 0.56 0.01 0.06 0.00 0.01 0.08 0.00 0.18 0.33 0.23
6.2: 0.54 0.01 0.06 0.00 0.01 0.08 0.00 0.18 0.30 0.24
6.4: 0.56 0.00 0.06 0.00 0.01 0.10 0.00 0.16 0.22 0.34

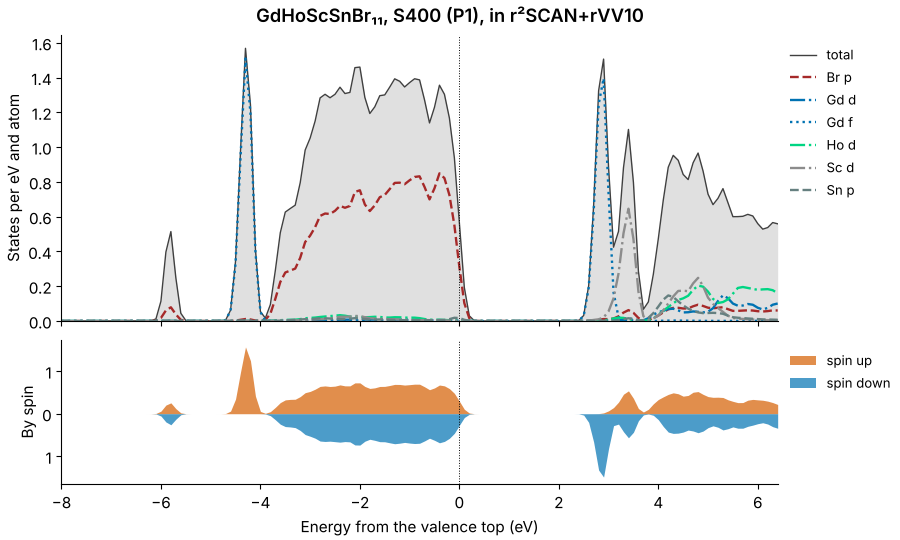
Density of states of S400, smeared by 0.1 eV. The gap on the k-mesh is 2.69 eV. The valence top has most weight on Br p, and the conduction bottom on Gd f. No bands along a path were calculated for this cell of 60 atoms.

S417, an ordered state of polymorph S400, has 60 atoms in the cell that was calculated.
Its relaxation, from the learned potential's structure, with the volume in Å³/atom, the pressure in GPa, the largest force in eV/Å and the energy in meV/atom above the last step's:
30.984 +0.49 0.144 +0.25
31.607 +0.12 0.192 +0.10
31.445 -0.07 0.110 -0.35
31.117 -0.06 0.265 +0.62
31.284 +0.04 0.088 -0.29
31.283 +0.04 0.158 0.00
The relaxation didn't finish. Its last structure:
P1; a 11.216, b 12.208, c 15.862, α 71.0, β 69.4, γ 73.5
Gd 0.284 0.142 0.083
Gd 0.785 0.640 0.955
Gd 0.119 0.833 0.322
Gd 0.783 0.640 0.456
Ho 0.119 0.833 0.822
Ho 0.619 0.333 0.953
Ho 0.619 0.332 0.454
Ho 0.286 0.139 0.584
Sc 0.662 0.357 0.189
Sc 0.162 0.859 0.052
Sc 0.661 0.357 0.689
Sc 0.161 0.859 0.554
Sn 0.722 0.883 0.675
Sn 0.225 0.381 0.276
Sn 0.722 0.883 0.175
Sn 0.223 0.382 0.772
Br 0.845 0.872 0.859
Br 0.345 0.373 0.034
Br 0.610 0.746 0.841
Br 0.110 0.246 0.233
Br 0.354 0.970 0.976
Br 0.853 0.468 0.115
Br 0.026 0.992 0.939
Br 0.525 0.490 0.804
Br 0.554 0.513 0.057
Br 0.053 0.016 0.159
Br 0.836 0.456 0.867
Br 0.336 0.958 0.737
Br 0.059 0.603 0.901
Br 0.559 0.104 0.019
Br 0.273 0.715 0.945
Br 0.773 0.213 0.313
Br 0.772 0.214 0.077
Br 0.272 0.715 0.682
Br 0.463 0.230 0.258
Br 0.961 0.733 0.647
Br 0.131 0.267 0.955
Br 0.631 0.766 0.097
Br 0.841 0.873 0.360
Br 0.345 0.368 0.535
Br 0.609 0.744 0.341
Br 0.111 0.244 0.730
Br 0.353 0.970 0.478
Br 0.853 0.468 0.615
Br 0.023 0.992 0.442
Br 0.524 0.489 0.304
Br 0.552 0.513 0.558
Br 0.055 0.015 0.662
Br 0.835 0.455 0.368
Br 0.338 0.958 0.238
Br 0.058 0.600 0.401
Br 0.556 0.102 0.520
Br 0.273 0.713 0.450
Br 0.773 0.214 0.812
Br 0.770 0.213 0.578
Br 0.273 0.714 0.179
Br 0.461 0.232 0.759
Br 0.962 0.734 0.146
Br 0.133 0.263 0.459
Br 0.630 0.765 0.598
Gd has 7 Br at 2.83–3.07 Å; Ho has 7 Br at 2.79–3.05 Å; Sc has 6 Br at 2.58–2.77 Å; Sn has 3 Br at 2.71–2.76 Å.
By those neighbours, the Gd polyhedra share edges with one another and form isolated groups; the Ho polyhedra share edges with one another and form isolated groups; no two Sc share an anion; no two Sn share an anion. All the bonds between cations and anions together form sheets.

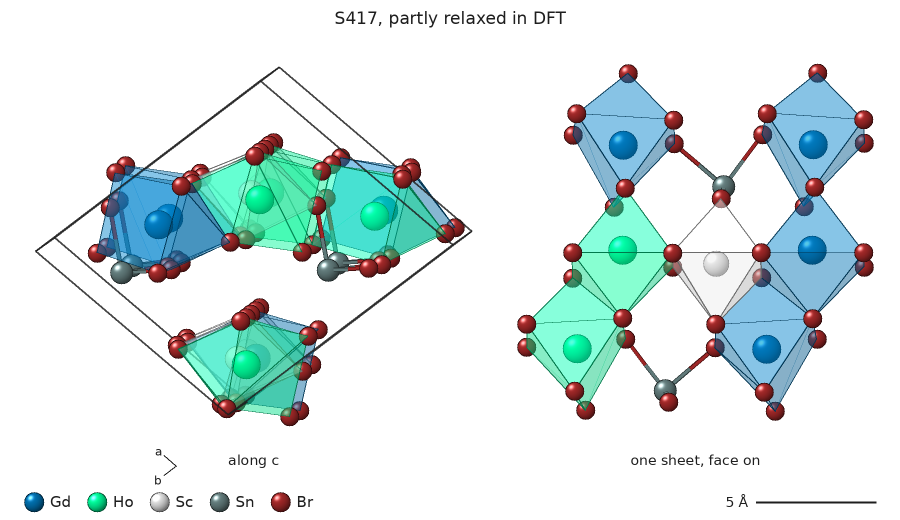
S417, partly relaxed in DFT, seen along c (left) and as one sheet, face on (right), with its conventional cell outlined. Polyhedra are drawn round Gd, Ho and Sc.

Volume 31.45 Å³/atom. Energy +11.9 meV/atom above DFT's lowest, where the learned potential had +10.2 above its own lowest of these.
On the final k-mesh, 2×1×1, the largest force is 0.064 eV/Å.
The gap is 2.71 eV, and direct to within 0.005 eV.
The valence top lies at k = (0.500, 0.000, 0.000) in the calculated cell's axes in the up spin, and is, by the weights at the k-mesh's own edge, 82% Br p, 10% Sn s and 6% Sn p, 2-fold degenerate or nearly so. Its inverse masses along x, y and z, as a mean over those bands, are 0.05, -0.99 and -0.08 per electron mass.
The conduction bottom lies at k = (0.500, 0.000, 0.000) in the calculated cell's axes in the down spin, and is, by the weights at the k-mesh's own edge, 94% Gd f and 5% Sc d. Its inverse masses along x, y and z are 0.02, 0.01 and 0.12 per electron mass.
The net moment's size is 28.00 μB for the 60 atoms, with Gd 6.44 in the atoms' spheres.
The relaxation and the bands in r²SCAN+rVV10 took 22477 s on 60 CPU cores (Intel(R) Xeon(R) Processor).
The density of states per eV and atom, smeared by 0.1 eV, against the energy in eV from the valence top. An orbital's share counts only what lies in the atoms' spheres. Energies with no states are left out. Columns: total, Sc d, Br p, Sn s, Sn p, Gd d, Gd f, Ho d, up, down.
-6.0: 0.07 0.00 0.01 0.02 0.00 0.00 0.00 0.00 0.04 0.03
-5.8: 0.53 0.00 0.08 0.16 0.00 0.00 0.00 0.00 0.26 0.26
-5.6: 0.08 0.00 0.01 0.02 0.00 0.00 0.00 0.00 0.04 0.04
-4.6: 0.04 0.00 0.00 0.00 0.00 0.00 0.04 0.00 0.04 0.00
-4.4: 0.84 0.00 0.01 0.00 0.00 0.00 0.81 0.00 0.84 0.00
-4.2: 1.38 0.00 0.01 0.00 0.00 0.00 1.33 0.00 1.38 0.00
-4.0: 0.08 0.00 0.00 0.00 0.00 0.00 0.08 0.00 0.08 0.00
-3.8: 0.05 0.00 0.02 0.00 0.00 0.00 0.00 0.00 0.03 0.03
-3.6: 0.39 0.00 0.17 0.00 0.00 0.00 0.00 0.00 0.20 0.19
-3.4: 0.69 0.00 0.31 0.00 0.01 0.00 0.00 0.01 0.36 0.33
-3.2: 0.80 0.00 0.36 0.00 0.01 0.00 0.00 0.01 0.40 0.40
-3.0: 0.97 0.01 0.45 0.00 0.01 0.00 0.00 0.02 0.48 0.49
-2.8: 1.16 0.01 0.55 0.00 0.01 0.01 0.00 0.02 0.58 0.58
-2.6: 1.40 0.01 0.67 0.00 0.02 0.01 0.00 0.03 0.70 0.70
-2.4: 1.30 0.02 0.64 0.00 0.01 0.01 0.00 0.03 0.65 0.65
-2.2: 1.26 0.03 0.63 0.00 0.01 0.01 0.00 0.03 0.63 0.63
-2.0: 1.43 0.03 0.74 0.00 0.01 0.01 0.00 0.02 0.71 0.72
-1.8: 1.28 0.02 0.67 0.00 0.01 0.01 0.00 0.02 0.63 0.65
-1.6: 1.28 0.01 0.70 0.00 0.01 0.01 0.00 0.02 0.63 0.65
-1.4: 1.39 0.01 0.78 0.00 0.01 0.01 0.00 0.02 0.69 0.71
-1.2: 1.41 0.01 0.81 0.00 0.00 0.01 0.00 0.02 0.71 0.71
-1.0: 1.33 0.01 0.78 0.00 0.00 0.01 0.00 0.02 0.66 0.67
-0.8: 1.35 0.01 0.80 0.01 0.01 0.01 0.00 0.02 0.67 0.67
-0.6: 1.16 0.00 0.71 0.01 0.01 0.00 0.00 0.01 0.58 0.58
-0.4: 1.35 0.00 0.84 0.01 0.01 0.00 0.00 0.01 0.66 0.68
-0.2: 1.29 0.00 0.80 0.01 0.01 0.00 0.00 0.01 0.65 0.64
0.0: 0.68 0.00 0.38 0.03 0.02 0.00 0.00 0.00 0.35 0.33
0.2: 0.04 0.00 0.02 0.00 0.00 0.00 0.00 0.00 0.02 0.02
2.6: 0.15 0.00 0.00 0.00 0.00 0.00 0.14 0.00 0.00 0.15
2.8: 1.21 0.01 0.01 0.00 0.00 0.00 1.14 0.00 0.00 1.21
3.0: 1.01 0.04 0.01 0.00 0.00 0.00 0.89 0.01 0.05 0.96
3.2: 0.44 0.22 0.02 0.00 0.00 0.01 0.03 0.02 0.23 0.21
3.4: 1.07 0.63 0.06 0.00 0.02 0.01 0.01 0.01 0.53 0.54
3.6: 0.42 0.25 0.03 0.00 0.01 0.00 0.00 0.00 0.18 0.24
3.8: 0.09 0.01 0.01 0.00 0.01 0.01 0.00 0.00 0.09 0.01
4.0: 0.44 0.03 0.03 0.00 0.08 0.05 0.00 0.03 0.32 0.12
4.2: 0.80 0.09 0.06 0.00 0.14 0.06 0.00 0.07 0.40 0.40
4.4: 0.88 0.17 0.07 0.00 0.11 0.06 0.00 0.11 0.45 0.43
4.6: 0.88 0.17 0.08 0.00 0.09 0.06 0.00 0.16 0.46 0.41
4.8: 0.99 0.25 0.10 0.00 0.05 0.06 0.00 0.20 0.53 0.45
5.0: 0.74 0.14 0.08 0.00 0.04 0.05 0.00 0.17 0.39 0.35
5.2: 0.70 0.08 0.08 0.00 0.05 0.10 0.00 0.12 0.40 0.30
5.4: 0.70 0.03 0.07 0.00 0.03 0.13 0.00 0.12 0.34 0.36
5.6: 0.65 0.02 0.06 0.00 0.02 0.10 0.00 0.21 0.28 0.37
5.8: 0.56 0.01 0.06 0.00 0.01 0.10 0.00 0.16 0.30 0.27
6.0: 0.53 0.01 0.05 0.00 0.01 0.08 0.00 0.15 0.32 0.21
6.2: 0.57 0.01 0.06 0.00 0.01 0.07 0.00 0.20 0.29 0.28
6.4: 0.60 0.00 0.06 0.00 0.01 0.10 0.00 0.19 0.26 0.34

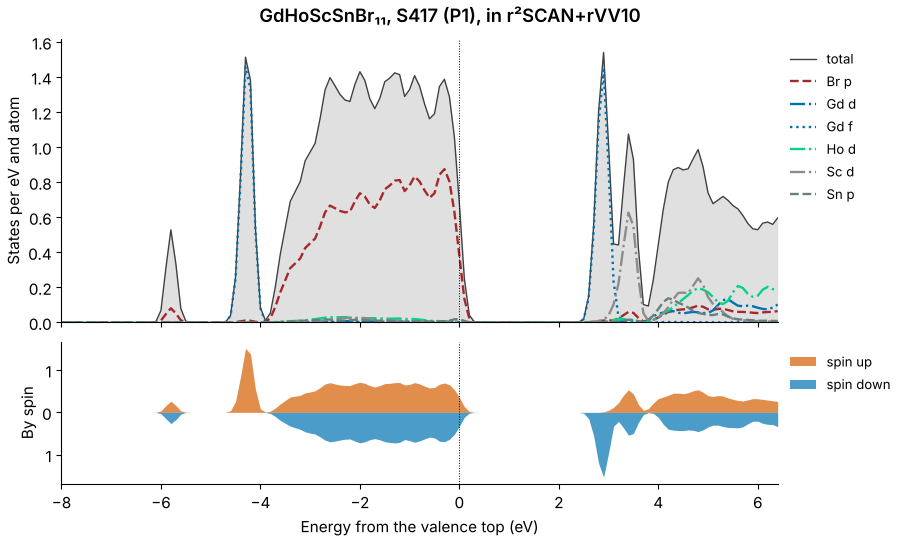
Density of states of S417, smeared by 0.1 eV. The gap on the k-mesh is 2.71 eV. The valence top has most weight on Br p, and the conduction bottom on Gd f. No bands along a path were calculated for this cell of 60 atoms.

S457, an ordered state of polymorph S474, has 30 atoms in the cell that was calculated.
Its relaxation, from the learned potential's structure, with the volume in Å³/atom, the pressure in GPa, the largest force in eV/Å and the energy in meV/atom above the last step's:
31.129 +0.49 0.126 -0.16
31.755 +0.12 0.209 -0.34
31.603 -0.06 0.134 -0.82
31.267 -0.01 0.184 -0.31
31.603 -0.05 0.047 -0.82
30.975 +0.31 0.108 -0.31
31.459 +0.04 0.060 -0.88
31.271 +0.22 0.289 0.00
The relaxation didn't finish. Its last structure:
P1; a 7.934, b 8.699, c 14.566, α 82.3, β 74.7, γ 77.6
Gd 0.604 0.858 0.843
Gd 0.605 0.857 0.343
Ho 0.507 0.384 0.772
Ho 0.508 0.383 0.272
Sc 0.005 0.450 0.759
Sc 0.005 0.450 0.259
Sn 0.971 0.046 0.990
Sn 0.973 0.045 0.491
Br 0.819 0.800 0.984
Br 0.282 0.829 0.986
Br 0.535 0.154 0.927
Br 0.048 0.127 0.795
Br 0.589 0.090 0.688
Br 0.690 0.499 0.893
Br 0.164 0.450 0.895
Br 0.831 0.411 0.636
Br 0.303 0.427 0.632
Br 0.446 0.718 0.730
Br 0.950 0.757 0.721
Br 0.819 0.800 0.484
Br 0.283 0.827 0.486
Br 0.534 0.154 0.427
Br 0.048 0.127 0.296
Br 0.590 0.089 0.188
Br 0.690 0.499 0.393
Br 0.164 0.451 0.395
Br 0.831 0.410 0.136
Br 0.303 0.426 0.132
Br 0.447 0.718 0.230
Br 0.951 0.757 0.221
Gd has 7 Br at 2.83–3.08 Å; Ho has 7 Br at 2.83–2.95 Å; Sc has 6 Br at 2.57–2.76 Å; Sn has 3 Br at 2.70–2.77 Å.
By those neighbours, no two Gd share an anion; no two Ho share an anion; no two Sc share an anion; no two Sn share an anion. All the bonds between cations and anions together form sheets.

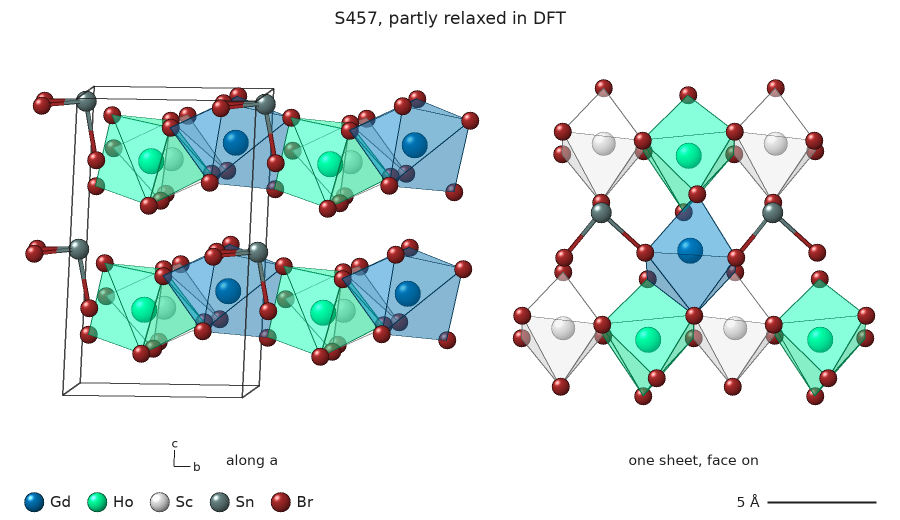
S457, partly relaxed in DFT, seen along a (left) and as one sheet, face on (right), with its conventional cell outlined. Polyhedra are drawn round Gd, Ho and Sc.

Volume 31.46 Å³/atom. Energy +12.1 meV/atom above DFT's lowest, where the learned potential had +10.5 above its own lowest of these.
On the final k-mesh, 3×3×2, the largest force is 0.022 eV/Å.
The gap is 2.74 eV, and the smallest direct one 2.76 eV.
The valence top lies at Γ in the up spin, and is, by the weights at the k-mesh's own edge, 79% Br p, 12% Sn s and 7% Sn p. Its inverse masses along x, y and z are 0.39, 0.87 and 0.36 per electron mass.
The conduction bottom lies at Γ in the down spin, and is, by the weights at the k-mesh's own edge, 96% Gd f. Its inverse masses along x, y and z are 0.08, 0.04 and 0.00 per electron mass.
The net moment's size is 14.00 μB for the 30 atoms, with Gd 6.45 in the atoms' spheres.
The relaxation and the bands in r²SCAN+rVV10 took 4578 s on 60 CPU cores (AMD EPYC), not counting earlier runs of it.
The bands nearest the valence top, in eV from it, for the up spin:
Γ: -0.43 -0.41 -0.37 -0.32 -0.27 -0.22 -0.18 0.00 2.98 2.99 3.12 3.23 3.30 3.31 3.69 3.82
X: -0.43 -0.43 -0.35 -0.35 -0.28 -0.27 -0.07 -0.06 2.98 2.99 3.18 3.19 3.30 3.31 3.77 3.78
Y: -0.57 -0.46 -0.45 -0.36 -0.33 -0.29 -0.18 -0.02 2.94 2.97 3.19 3.21 3.30 3.35 3.75 3.76
Z: -0.53 -0.52 -0.44 -0.42 -0.40 -0.35 -0.16 -0.13 3.19 3.21 3.23 3.26 3.29 3.31 3.77 3.87
R: -0.49 -0.49 -0.37 -0.37 -0.31 -0.30 -0.10 -0.09 3.14 3.14 3.25 3.26 3.30 3.31 3.91 3.91
T: -0.52 -0.51 -0.37 -0.35 -0.30 -0.24 -0.17 -0.06 3.10 3.19 3.21 3.27 3.30 3.34 3.93 3.94
U: -0.52 -0.52 -0.45 -0.44 -0.34 -0.34 -0.15 -0.15 3.20 3.21 3.25 3.26 3.29 3.29 3.80 3.81
V: -0.51 -0.51 -0.44 -0.43 -0.30 -0.29 -0.10 -0.10 2.96 2.96 3.19 3.19 3.32 3.33 3.77 3.78
0.5 of the way from Γ to X: -0.43 -0.41 -0.39 -0.32 -0.28 -0.26 -0.13 -0.02 2.98 2.99 3.14 3.22 3.30 3.31 3.72 3.81
0.5 of the way from Y to Γ: -0.52 -0.45 -0.41 -0.33 -0.29 -0.28 -0.09 -0.07 2.96 2.98 3.16 3.21 3.30 3.33 3.73 3.79
0.5 of the way from Γ to Z: -0.51 -0.46 -0.46 -0.38 -0.32 -0.28 -0.16 -0.05 3.10 3.12 3.18 3.23 3.29 3.29 3.75 3.78
0.5 of the way from R to Γ: -0.49 -0.44 -0.41 -0.37 -0.30 -0.29 -0.15 -0.11 3.10 3.11 3.15 3.20 3.30 3.30 3.81 3.86
0.5 of the way from Γ to T: -0.47 -0.43 -0.42 -0.36 -0.31 -0.24 -0.18 -0.11 3.09 3.13 3.17 3.17 3.28 3.32 3.80 3.84
0.5 of the way from U to Γ: -0.53 -0.46 -0.45 -0.37 -0.29 -0.27 -0.19 -0.05 3.11 3.12 3.18 3.23 3.29 3.30 3.75 3.80
0.5 of the way from Γ to V: -0.51 -0.46 -0.42 -0.34 -0.30 -0.28 -0.10 -0.05 2.96 2.98 3.14 3.23 3.31 3.32 3.74 3.79
The bands nearest the valence top, in eV from it, for the down spin:
Γ: -0.43 -0.43 -0.40 -0.33 -0.28 -0.24 -0.20 -0.01 2.75 2.75 2.76 2.77 2.79 2.79 2.80 2.80
X: -0.45 -0.44 -0.38 -0.37 -0.29 -0.28 -0.08 -0.08 2.75 2.75 2.76 2.77 2.79 2.79 2.80 2.80
Y: -0.58 -0.47 -0.47 -0.37 -0.36 -0.30 -0.19 -0.03 2.75 2.76 2.76 2.77 2.79 2.80 2.81 2.81
Z: -0.54 -0.53 -0.46 -0.42 -0.41 -0.36 -0.18 -0.14 2.75 2.76 2.77 2.77 2.79 2.79 2.81 2.81
R: -0.50 -0.50 -0.38 -0.38 -0.33 -0.32 -0.11 -0.10 2.76 2.76 2.77 2.77 2.79 2.80 2.80 2.81
T: -0.52 -0.52 -0.39 -0.36 -0.32 -0.27 -0.18 -0.07 2.76 2.76 2.77 2.77 2.79 2.80 2.80 2.81
U: -0.53 -0.53 -0.46 -0.46 -0.36 -0.36 -0.16 -0.16 2.75 2.76 2.77 2.77 2.79 2.79 2.81 2.81
V: -0.53 -0.52 -0.47 -0.46 -0.30 -0.30 -0.11 -0.11 2.75 2.76 2.76 2.77 2.79 2.79 2.81 2.81
0.5 of the way from Γ to X: -0.46 -0.42 -0.41 -0.34 -0.28 -0.27 -0.14 -0.03 2.75 2.75 2.76 2.77 2.79 2.79 2.80 2.80
0.5 of the way from Y to Γ: -0.53 -0.47 -0.43 -0.35 -0.31 -0.29 -0.10 -0.09 2.75 2.75 2.76 2.77 2.79 2.80 2.80 2.81
0.5 of the way from Γ to Z: -0.51 -0.47 -0.47 -0.40 -0.33 -0.30 -0.17 -0.07 2.75 2.76 2.76 2.77 2.79 2.80 2.80 2.81
0.5 of the way from R to Γ: -0.51 -0.45 -0.41 -0.39 -0.31 -0.31 -0.16 -0.11 2.75 2.76 2.76 2.77 2.79 2.80 2.80 2.81
0.5 of the way from Γ to T: -0.49 -0.44 -0.43 -0.38 -0.32 -0.26 -0.18 -0.12 2.75 2.76 2.76 2.77 2.79 2.80 2.80 2.81
0.5 of the way from U to Γ: -0.54 -0.47 -0.45 -0.38 -0.30 -0.29 -0.20 -0.06 2.75 2.76 2.76 2.77 2.79 2.80 2.80 2.81
0.5 of the way from Γ to V: -0.52 -0.48 -0.44 -0.37 -0.32 -0.29 -0.12 -0.06 2.75 2.76 2.76 2.77 2.79 2.80 2.80 2.81
The density of states per eV and atom, smeared by 0.1 eV, against the energy in eV from the valence top. An orbital's share counts only what lies in the atoms' spheres. Energies with no states are left out. Columns: total, Sc d, Br p, Sn s, Sn p, Gd d, Gd f, Ho d, up, down.
-6.2: 0.01 0.00 0.00 0.00 0.00 0.00 0.00 0.00 0.01 0.01
-6.0: 0.41 0.00 0.06 0.12 0.00 0.00 0.00 0.00 0.21 0.20
-5.8: 0.23 0.00 0.04 0.07 0.00 0.00 0.00 0.00 0.11 0.12
-4.6: 0.07 0.00 0.00 0.00 0.00 0.00 0.07 0.00 0.07 0.00
-4.4: 1.55 0.00 0.01 0.00 0.00 0.00 1.49 0.00 1.55 0.00
-4.2: 0.70 0.00 0.01 0.00 0.00 0.00 0.67 0.00 0.70 0.00
-4.0: 0.02 0.00 0.01 0.00 0.00 0.00 0.01 0.00 0.02 0.01
-3.8: 0.23 0.00 0.10 0.00 0.00 0.00 0.00 0.00 0.12 0.11
-3.6: 0.63 0.00 0.28 0.00 0.00 0.00 0.00 0.01 0.33 0.30
-3.4: 0.75 0.00 0.34 0.00 0.01 0.00 0.00 0.01 0.38 0.37
-3.2: 0.97 0.01 0.44 0.00 0.01 0.00 0.00 0.01 0.49 0.48
-3.0: 1.11 0.01 0.52 0.00 0.01 0.01 0.00 0.02 0.55 0.56
-2.8: 1.23 0.01 0.59 0.00 0.01 0.01 0.00 0.03 0.62 0.62
-2.6: 1.33 0.02 0.65 0.00 0.01 0.01 0.00 0.03 0.67 0.67
-2.4: 1.42 0.03 0.71 0.00 0.01 0.01 0.00 0.03 0.72 0.70
-2.2: 1.42 0.03 0.73 0.00 0.01 0.01 0.00 0.03 0.71 0.71
-2.0: 1.23 0.02 0.65 0.00 0.01 0.01 0.00 0.02 0.61 0.62
-1.8: 1.31 0.01 0.70 0.00 0.01 0.01 0.00 0.02 0.65 0.66
-1.6: 1.21 0.01 0.67 0.00 0.01 0.01 0.00 0.02 0.60 0.61
-1.4: 1.40 0.01 0.80 0.00 0.01 0.01 0.00 0.02 0.69 0.71
-1.2: 1.38 0.01 0.81 0.00 0.00 0.01 0.00 0.02 0.69 0.69
-1.0: 1.28 0.00 0.76 0.00 0.00 0.01 0.00 0.02 0.64 0.64
-0.8: 1.28 0.00 0.78 0.00 0.00 0.01 0.00 0.01 0.64 0.65
-0.6: 1.44 0.00 0.90 0.01 0.01 0.01 0.00 0.01 0.71 0.73
-0.4: 1.30 0.00 0.82 0.01 0.01 0.00 0.00 0.01 0.65 0.64
-0.2: 0.74 0.00 0.43 0.03 0.01 0.00 0.00 0.00 0.38 0.36
0.0: 0.30 0.00 0.16 0.02 0.01 0.00 0.00 0.00 0.16 0.14
0.2: 0.01 0.00 0.00 0.00 0.00 0.00 0.00 0.00 0.01 0.00
2.6: 0.27 0.00 0.00 0.00 0.00 0.00 0.26 0.00 0.00 0.27
2.8: 1.80 0.03 0.01 0.00 0.00 0.00 1.66 0.01 0.02 1.78
3.0: 0.64 0.18 0.02 0.00 0.00 0.00 0.30 0.02 0.18 0.46
3.2: 1.14 0.66 0.06 0.00 0.02 0.00 0.02 0.02 0.57 0.56
3.4: 0.49 0.29 0.03 0.00 0.01 0.00 0.01 0.00 0.22 0.27
3.6: 0.05 0.01 0.00 0.00 0.01 0.01 0.00 0.00 0.04 0.01
3.8: 0.30 0.03 0.02 0.00 0.05 0.04 0.00 0.01 0.25 0.05
4.0: 0.64 0.08 0.05 0.00 0.11 0.05 0.00 0.04 0.35 0.30
4.2: 0.88 0.16 0.07 0.00 0.12 0.06 0.00 0.08 0.44 0.43
4.4: 0.93 0.18 0.08 0.00 0.10 0.06 0.00 0.13 0.47 0.46
4.6: 0.98 0.23 0.09 0.00 0.07 0.06 0.00 0.19 0.54 0.44
4.8: 0.85 0.15 0.08 0.00 0.05 0.05 0.00 0.24 0.46 0.39
5.0: 0.62 0.09 0.07 0.00 0.05 0.06 0.00 0.13 0.38 0.25
5.2: 0.65 0.04 0.07 0.00 0.04 0.14 0.00 0.08 0.34 0.31
5.4: 0.59 0.02 0.06 0.00 0.02 0.12 0.00 0.11 0.24 0.35
5.6: 0.60 0.01 0.06 0.00 0.02 0.09 0.00 0.20 0.21 0.38
5.8: 0.54 0.01 0.06 0.00 0.01 0.07 0.00 0.19 0.32 0.22
6.0: 0.54 0.01 0.06 0.00 0.01 0.07 0.00 0.21 0.36 0.18
6.2: 0.55 0.00 0.06 0.00 0.01 0.10 0.00 0.16 0.29 0.25
6.4: 0.56 0.00 0.06 0.00 0.01 0.10 0.00 0.16 0.21 0.35
6.6: 0.41 0.00 0.05 0.00 0.00 0.06 0.00 0.12 0.12 0.29
6.8: 0.23 0.00 0.02 0.00 0.00 0.04 0.00 0.04 0.06 0.17
7.0: 0.27 0.00 0.03 0.00 0.00 0.05 0.00 0.01 0.07 0.20
7.2: 0.18 0.00 0.02 0.00 0.00 0.03 0.00 0.01 0.05 0.13
7.4: 0.18 0.00 0.02 0.00 0.00 0.01 0.00 0.01 0.12 0.06

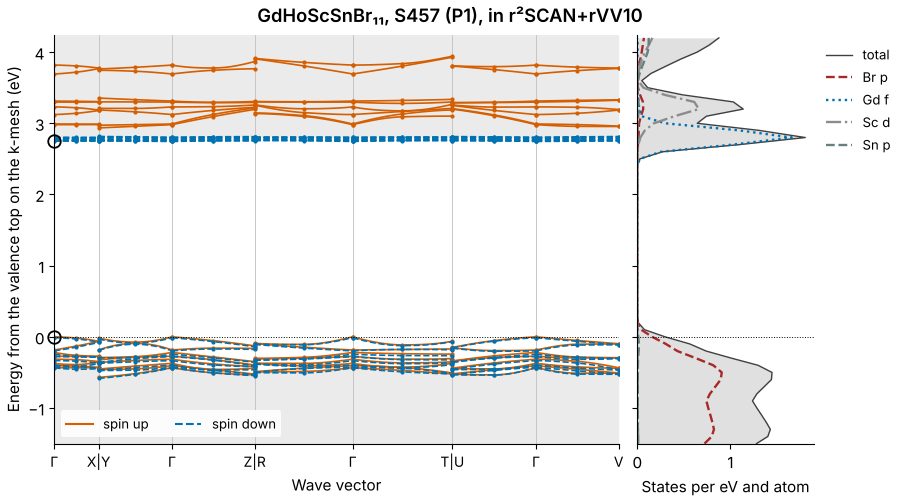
Bands and density of states of S457, in its cell of 30 atoms. The gap is 2.74 eV and between opposite spins. The valence top lies at Γ with most weight on Br p, and the conduction bottom at Γ with most on Gd f. Dots are calculated levels and lines join them in order of energy; only 16 bands round the valence top were kept for each spin, and any others lie in the grey areas. Rings mark the band edges.

S465, an ordered state of polymorph S474, has 60 atoms in the cell that was calculated.
The relaxation didn't finish. Its last structure:
P1; a 8.705, b 14.595, c 15.912, α 74.7, β 77.9, γ 82.3
Gd 0.144 0.657 0.197
Gd 0.619 0.230 0.246
Gd 0.143 0.658 0.697
Gd 0.142 0.156 0.698
Ho 0.619 0.730 0.246
Ho 0.145 0.159 0.196
Ho 0.618 0.730 0.746
Ho 0.618 0.229 0.746
Sc 0.550 0.738 0.498
Sc 0.550 0.237 0.499
Sc 0.551 0.738 0.998
Sc 0.549 0.238 0.998
Sn 0.958 0.506 0.010
Sn 0.958 0.007 0.014
Sn 0.956 0.507 0.512
Sn 0.961 0.004 0.507
Br 0.176 0.516 0.358
Br 0.198 0.517 0.090
Br 0.847 0.575 0.234
Br 0.913 0.813 0.205
Br 0.873 0.701 0.478
Br 0.502 0.606 0.155
Br 0.548 0.605 0.417
Br 0.594 0.862 0.083
Br 0.578 0.867 0.350
Br 0.244 0.780 0.025
Br 0.285 0.772 0.275
Br 0.184 0.019 0.353
Br 0.199 0.019 0.092
Br 0.854 0.074 0.235
Br 0.918 0.314 0.203
Br 0.872 0.197 0.478
Br 0.501 0.106 0.155
Br 0.546 0.104 0.419
Br 0.591 0.365 0.081
Br 0.578 0.368 0.352
Br 0.242 0.278 0.026
Br 0.281 0.272 0.274
Br 0.178 0.516 0.857
Br 0.198 0.517 0.591
Br 0.846 0.575 0.735
Br 0.912 0.814 0.704
Br 0.873 0.700 0.976
Br 0.501 0.607 0.655
Br 0.546 0.606 0.917
Br 0.591 0.863 0.583
Br 0.577 0.867 0.850
Br 0.243 0.780 0.524
Br 0.284 0.772 0.775
Br 0.175 0.016 0.859
Br 0.195 0.016 0.590
Br 0.846 0.074 0.736
Br 0.912 0.313 0.705
Br 0.872 0.201 0.978
Br 0.500 0.105 0.657
Br 0.546 0.105 0.917
Br 0.593 0.362 0.584
Br 0.575 0.366 0.850
Br 0.243 0.279 0.525
Br 0.284 0.271 0.775
Gd has 7 Br at 2.84–3.08 Å; Ho has 7 Br at 2.80–3.07 Å; Sc has 6 Br at 2.58–2.76 Å; Sn has 3 Br at 2.70–2.77 Å.
By those neighbours, no two Gd share an anion; no two Ho share an anion; no two Sc share an anion; no two Sn share an anion. All the bonds between cations and anions together form sheets.
Volume 31.67 Å³/atom. Energy +13.4 meV/atom above DFT's lowest, where the learned potential had +10.7 above its own lowest of these.
On the final k-mesh, 2×1×1, the largest force is 0.076 eV/Å.
The gap is 2.69 eV, and the smallest direct one 2.70 eV.
The valence top lies at k = (0.000, 0.000, 0.000) in the calculated cell's axes in the up spin, and is, by the weights at the k-mesh's own edge, 80% Br p, 12% Sn s and 7% Sn p. Its inverse masses along x, y and z are 0.97, 0.32 and 0.39 per electron mass.
The conduction bottom lies at k = (0.000, 0.000, 0.000) in the calculated cell's axes in the down spin, and is, by the weights at the k-mesh's own edge, 94% Gd f and 5% Sc d. Its inverse masses along x, y and z are -0.01, -0.01 and -0.26 per electron mass.
The net moment's size is 28.00 μB for the 60 atoms, with Gd 6.44 in the atoms' spheres.
The relaxation and the bands in r²SCAN+rVV10 took 14027 s on 60 CPU cores (Intel(R) Xeon(R) Processor).

S474, an ordered state, has 45 atoms in the cell that was calculated.
Its relaxation, from the learned potential's structure, with the volume in Å³/atom, the pressure in GPa, the largest force in eV/Å and the energy in meV/atom above the last step's:
31.115 +0.49 0.150 -0.20
31.741 +0.10 0.222 -0.29
31.619 -0.09 0.163 -0.74
31.209 -0.07 0.235 -0.13
31.386 -0.01 0.183 -0.81
31.021 +0.24 0.215 0.00
The relaxation didn't finish. Its last structure:
P1; a 8.692, b 9.245, c 18.269, α 99.3, β 101.4, γ 94.0
Gd 0.870 0.152 0.241
Gd 0.394 0.835 0.655
Gd 0.870 0.485 0.907
Ho 0.395 0.169 0.322
Ho 0.869 0.815 0.575
Ho 0.395 0.504 0.989
Sc 0.463 0.496 0.497
Sc 0.463 0.165 0.830
Sc 0.464 0.831 0.164
Sn 0.053 0.003 0.013
Sn 0.053 0.673 0.350
Sn 0.049 0.327 0.675
Br 0.833 0.462 0.255
Br 0.816 0.104 0.076
Br 0.165 0.260 0.211
Br 0.102 0.058 0.351
Br 0.141 0.499 0.459
Br 0.511 0.130 0.179
Br 0.466 0.480 0.354
Br 0.422 0.863 0.304
Br 0.436 0.213 0.483
Br 0.772 0.840 0.208
Br 0.729 0.178 0.370
Br 0.821 0.117 0.585
Br 0.814 0.772 0.412
Br 0.158 0.932 0.546
Br 0.097 0.718 0.681
Br 0.140 0.165 0.789
Br 0.510 0.795 0.512
Br 0.470 0.149 0.688
Br 0.425 0.524 0.637
Br 0.434 0.882 0.818
Br 0.771 0.507 0.540
Br 0.733 0.843 0.703
Br 0.829 0.793 0.920
Br 0.819 0.435 0.742
Br 0.165 0.597 0.880
Br 0.102 0.390 0.017
Br 0.141 0.831 0.123
Br 0.511 0.464 0.846
Br 0.470 0.814 0.021
Br 0.422 0.197 0.970
Br 0.437 0.548 0.150
Br 0.771 0.172 0.874
Br 0.730 0.511 0.037
Gd has 7 Br at 2.84–3.08 Å; Ho has 7 Br at 2.80–3.08 Å; Sc has 6 Br at 2.58–2.76 Å; Sn has 3 Br at 2.70–2.78 Å.
By those neighbours, no two Gd share an anion; no two Ho share an anion; no two Sc share an anion; no two Sn share an anion. All the bonds between cations and anions together form sheets.

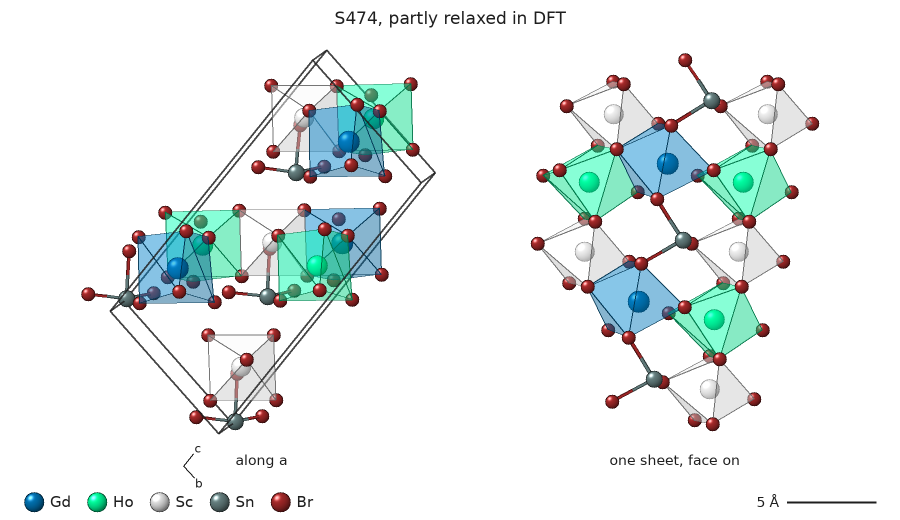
S474, partly relaxed in DFT, seen along a (left) and as one sheet, face on (right), with its conventional cell outlined. Polyhedra are drawn round Gd, Ho and Sc.

Volume 31.39 Å³/atom. Energy +12.7 meV/atom above DFT's lowest, where the learned potential had +10.8 above its own lowest of these.
On the final k-mesh, 2×2×1, the largest force is 0.057 eV/Å.
The gap is 2.68 eV, and the smallest direct one 2.70 eV.
The valence top lies at k = (0.500, 0.000, 0.000) in the calculated cell's axes in the up spin, and is, by the weights at the k-mesh's own edge, 87% Br p, 8% Sn s and 3% Sn p. Its inverse masses along x, y and z are 0.43, 0.68 and 0.10 per electron mass.
The conduction bottom lies at k = (0.000, 0.500, 0.000) in the calculated cell's axes in the down spin, and is, by the weights at the k-mesh's own edge, 92% Gd f and 6% Sc d. Its inverse masses along x, y and z are 0.01, 0.00 and -0.06 per electron mass.
The net moment's size is 21.00 μB for the 45 atoms, with Gd 6.44 in the atoms' spheres.
The relaxation and the bands in r²SCAN+rVV10 took 17282 s on 60 CPU cores (Intel(R) Xeon(R) Processor).
The density of states per eV and atom, smeared by 0.1 eV, against the energy in eV from the valence top. An orbital's share counts only what lies in the atoms' spheres. Energies with no states are left out. Columns: total, Sc d, Br p, Sn s, Sn p, Gd d, Gd f, Ho d, up, down.
-6.2: 0.01 0.00 0.00 0.00 0.00 0.00 0.00 0.00 0.01 0.01
-6.0: 0.41 0.00 0.06 0.12 0.00 0.00 0.00 0.00 0.21 0.20
-5.8: 0.23 0.00 0.04 0.07 0.00 0.00 0.00 0.00 0.11 0.12
-4.6: 0.09 0.00 0.00 0.00 0.00 0.00 0.09 0.00 0.09 0.00
-4.4: 1.50 0.00 0.01 0.00 0.00 0.00 1.45 0.00 1.50 0.00
-4.2: 0.72 0.00 0.01 0.00 0.00 0.00 0.69 0.00 0.72 0.00
-4.0: 0.02 0.00 0.00 0.00 0.00 0.00 0.01 0.00 0.01 0.00
-3.8: 0.21 0.00 0.09 0.00 0.00 0.00 0.00 0.00 0.11 0.10
-3.6: 0.55 0.00 0.24 0.00 0.00 0.00 0.00 0.00 0.28 0.27
-3.4: 0.79 0.00 0.36 0.00 0.01 0.00 0.00 0.01 0.41 0.39
-3.2: 0.85 0.01 0.39 0.00 0.01 0.00 0.00 0.01 0.42 0.42
-3.0: 1.17 0.01 0.55 0.00 0.01 0.01 0.00 0.02 0.59 0.58
-2.8: 1.22 0.01 0.58 0.00 0.01 0.01 0.00 0.02 0.61 0.61
-2.6: 1.29 0.02 0.62 0.00 0.01 0.01 0.00 0.03 0.65 0.64
-2.4: 1.46 0.03 0.73 0.00 0.01 0.01 0.00 0.03 0.73 0.74
-2.2: 1.40 0.03 0.71 0.00 0.01 0.01 0.00 0.03 0.69 0.70
-2.0: 1.41 0.02 0.73 0.00 0.01 0.01 0.00 0.02 0.70 0.71
-1.8: 1.15 0.01 0.62 0.00 0.01 0.01 0.00 0.02 0.56 0.58
-1.6: 1.23 0.01 0.68 0.00 0.01 0.01 0.00 0.02 0.61 0.62
-1.4: 1.45 0.01 0.83 0.00 0.01 0.01 0.00 0.02 0.72 0.74
-1.2: 1.29 0.01 0.75 0.00 0.00 0.01 0.00 0.02 0.65 0.65
-1.0: 1.34 0.00 0.79 0.01 0.00 0.01 0.00 0.02 0.67 0.67
-0.8: 1.25 0.00 0.76 0.00 0.00 0.01 0.00 0.01 0.62 0.63
-0.6: 1.46 0.01 0.90 0.01 0.01 0.01 0.00 0.01 0.72 0.74
-0.4: 1.26 0.00 0.79 0.01 0.01 0.00 0.00 0.01 0.63 0.63
-0.2: 0.87 0.00 0.52 0.02 0.01 0.00 0.00 0.00 0.44 0.42
0.0: 0.34 0.00 0.19 0.02 0.01 0.00 0.00 0.00 0.18 0.16
0.2: 0.01 0.00 0.01 0.00 0.00 0.00 0.00 0.00 0.01 0.01
2.6: 0.34 0.01 0.00 0.00 0.00 0.00 0.31 0.00 0.00 0.34
2.8: 1.70 0.03 0.01 0.00 0.00 0.00 1.56 0.00 0.03 1.67
3.0: 0.63 0.15 0.02 0.00 0.00 0.01 0.32 0.01 0.16 0.46
3.2: 1.08 0.62 0.06 0.00 0.02 0.01 0.02 0.01 0.56 0.53
3.4: 0.58 0.34 0.04 0.00 0.01 0.00 0.01 0.00 0.25 0.33
3.6: 0.04 0.01 0.00 0.00 0.00 0.00 0.00 0.00 0.03 0.01
3.8: 0.30 0.03 0.02 0.00 0.05 0.03 0.00 0.02 0.24 0.07
4.0: 0.74 0.09 0.05 0.00 0.13 0.05 0.00 0.05 0.42 0.33
4.2: 0.84 0.15 0.07 0.00 0.12 0.06 0.00 0.07 0.43 0.41
4.4: 0.82 0.16 0.07 0.00 0.09 0.06 0.00 0.10 0.43 0.38
4.6: 0.90 0.22 0.08 0.00 0.06 0.05 0.00 0.17 0.50 0.41
4.8: 0.85 0.17 0.08 0.00 0.04 0.05 0.00 0.23 0.44 0.40
5.0: 0.67 0.08 0.07 0.00 0.05 0.07 0.00 0.16 0.39 0.28
5.2: 0.74 0.05 0.08 0.00 0.04 0.14 0.00 0.12 0.39 0.35
5.4: 0.58 0.02 0.06 0.00 0.02 0.12 0.00 0.11 0.25 0.33
5.6: 0.57 0.01 0.05 0.00 0.01 0.09 0.00 0.18 0.22 0.35
5.8: 0.50 0.01 0.05 0.00 0.01 0.08 0.00 0.16 0.29 0.21

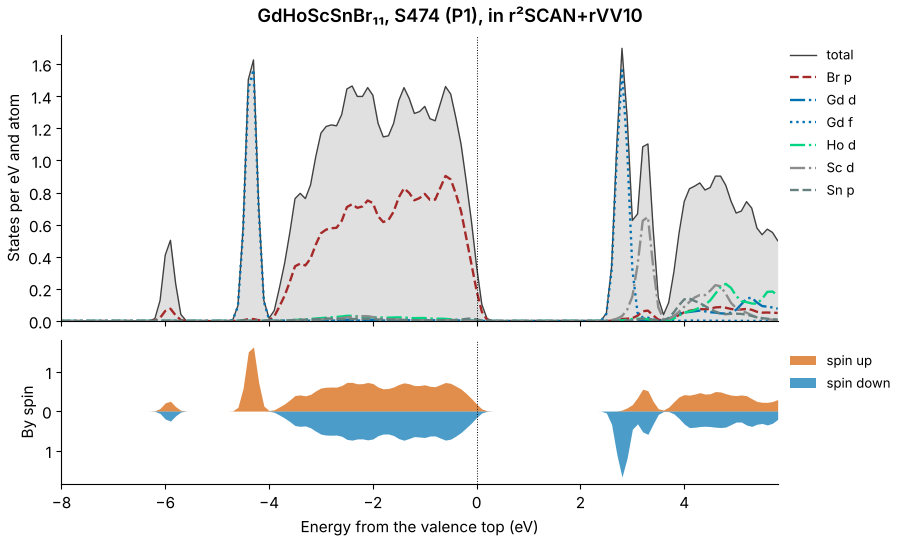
Density of states of S474, smeared by 0.1 eV. The gap on the k-mesh is 2.68 eV. The valence top has most weight on Br p, and the conduction bottom on Gd f. No bands along a path were calculated for this cell of 45 atoms.

S789, an ordered state, has 30 atoms in the cell that was calculated.
The relaxation didn't finish. Its last structure:
P1; a 3.927, b 15.127, c 16.214, α 100.4, β 90.0, γ 97.4
Gd 0.846 0.691 0.360
Gd 0.418 0.839 0.631
Ho 0.415 0.832 0.130
Ho 0.852 0.706 0.862
Sc 0.594 0.185 0.416
Sc 0.626 0.254 0.898
Sn 0.140 0.277 0.147
Sn 0.178 0.350 0.639
Br 0.284 0.567 0.400
Br 0.705 0.410 0.193
Br 0.979 0.960 0.101
Br 0.330 0.659 0.223
Br 0.852 0.705 0.054
Br 0.926 0.853 0.263
Br 0.412 0.826 0.434
Br 0.035 0.066 0.401
Br 0.590 0.177 0.254
Br 0.157 0.312 0.436
Br 0.178 0.357 0.984
Br 0.290 0.580 0.894
Br 0.736 0.470 0.603
Br 0.981 0.965 0.596
Br 0.339 0.678 0.728
Br 0.853 0.707 0.557
Br 0.934 0.871 0.769
Br 0.416 0.833 0.939
Br 0.579 0.158 0.015
Br 0.078 0.158 0.814
Br 0.683 0.368 0.795
Br 0.597 0.190 0.578
Gd has 8 Br at 2.86–3.17 Å; Ho has 8 Br at 2.83–3.24 Å; Sc has 6 Br at 2.58–2.73 Å; Sn has 7 Br at 2.80–3.24 Å.
By those neighbours, the Gd polyhedra share edges and faces with one another and form chains; the Ho polyhedra share edges and faces with one another and form chains; the Sc polyhedra share edges with one another and form chains; the Sn polyhedra share faces with one another and form chains. All the bonds between cations and anions together form sheets.
Volume 31.31 Å³/atom. Energy +17.8 meV/atom above DFT's lowest, where the learned potential had +15.7 above its own lowest of these.
On the final k-mesh, 6×2×2, the largest force is 0.140 eV/Å.
The gap is 2.02 eV, and the smallest direct one 2.06 eV.
The valence top lies at k = (0.167, 0.500, 0.500) in the calculated cell's axes in the up spin, and is, by the weights at the k-mesh's own edge, 73% Br p and 21% Sn s. Its inverse masses along x, y and z are 1.24, 0.08 and 0.22 per electron mass.
The conduction bottom lies at Γ in the down spin, and is, by the weights at the k-mesh's own edge, 90% Sc d, 4% Br p and 4% Br d. Its inverse masses along x, y and z are 1.74, 0.00 and 0.00 per electron mass.
The net moment's size is 14.00 μB for the 30 atoms, with Gd 6.45 in the atoms' spheres.
The relaxation and the bands in r²SCAN+rVV10 took 2961 s on 60 CPU cores (AMD EPYC), not counting earlier runs of it.

S978, an ordered state, has 30 atoms in the cell that was calculated.
The relaxation didn't finish. Its last structure:
P1; a 7.666, b 10.443, c 13.365, α 70.0, β 73.9, γ 68.5
Gd 0.467 0.781 0.245
Gd 0.456 0.316 0.229
Ho 0.957 0.321 0.227
Ho 0.966 0.775 0.248
Sc 0.495 0.725 0.735
Sc 0.431 0.370 0.740
Sn 0.060 0.212 0.827
Sn 0.866 0.883 0.647
Br 0.602 0.923 0.344
Br 0.233 0.330 0.626
Br 0.832 0.182 0.122
Br 0.776 0.563 0.352
Br 0.675 0.238 0.391
Br 0.650 0.536 0.125
Br 0.761 0.863 0.081
Br 0.694 0.765 0.849
Br 0.559 0.456 0.865
Br 0.844 0.652 0.605
Br 0.766 0.263 0.648
Br 0.091 0.915 0.353
Br 0.431 0.114 0.865
Br 0.321 0.174 0.130
Br 0.274 0.561 0.350
Br 0.163 0.234 0.394
Br 0.147 0.534 0.123
Br 0.248 0.859 0.084
Br 0.160 0.833 0.826
Br 0.082 0.443 0.870
Br 0.367 0.640 0.609
Br 0.495 0.982 0.610
Gd has 7 Br at 2.82–3.18 Å; Ho has 7 Br at 2.77–3.18 Å; Sc has 6 Br at 2.54–2.76 Å; Sn has 3 Br at 2.73–2.78 Å.
By those neighbours, the Gd polyhedra share edges with one another and form isolated groups; the Ho polyhedra share edges with one another and form isolated groups; the Sc polyhedra share edges with one another and form isolated groups; no two Sn share an anion. All the bonds between cations and anions together form isolated groups and chains.
Volume 30.71 Å³/atom. Energy +19.1 meV/atom above DFT's lowest, where the learned potential had +18.4 above its own lowest of these.
On the final k-mesh, 4×3×2, the largest force is 0.014 eV/Å.
The gap is 2.39 eV, and the smallest direct one 2.40 eV.
The valence top lies at Γ in the up spin, and is, by the weights at the k-mesh's own edge, 97% Br p. Its inverse masses along x, y and z are 0.24, 1.40 and 0.05 per electron mass.
The conduction bottom lies at X in the down spin, and is, by the weights at the k-mesh's own edge, 97% Gd f, 2-fold degenerate or nearly so. Its inverse masses along x, y and z, as a mean over those bands, are 0.09, 0.00 and 0.00 per electron mass.
The net moment's size is 14.00 μB for the 30 atoms, with Gd 6.45 in the atoms' spheres.
The relaxation and the bands in r²SCAN+rVV10 took 9468 s on 60 CPU cores (Intel(R) Xeon(R) Processor), not counting earlier runs of it.
